# Thermoelectric transport: K2Rb2AgHgAs6S18, polymorph F1

The bands are VASP's, in r²SCAN, with a Hubbard U where the polymorph has one.

The nominal charges in K2Rb2AgHgAs6S18 are K +1, Rb +1, Ag +1, Hg +1, As +5 and S -2.

## Thermoelectric transport in K2Rb2AgHgAs6S18 (F1)

The values are those of one ordering, F1-1, which stands for 80% of the polymorph at 300 K. The other orderings are left out, and so is the scattering by disorder. The bands, and any rates of scattering, are those of the calculation of the carriers.

### From the bands alone

The Seebeck coefficient S is the mean entropy that a carrier takes with it, over its charge. It depends on how the time between collisions changes with energy, and not on its size, so with few carriers, all of one kind, the bands nearly settle it. Rigid bands are filled to each doping. Two simple models show how much it hangs on the scattering: one time for all carriers, and a rate in proportion to the density of states, as sound waves give. σ/τ is the conductivity for each second of that one time. A mean S is tr(σS)/tr σ, in which each direction counts by its conductivity, so off-diagonal terms can put it outside the three entries shown. The second model's rate can turn the sign of S, which is that model's doing and no prediction. Where heat excites about as many carriers as the doping gives, electrons and holes cancel in S, which then hangs on the gap and on the ratio of their times.

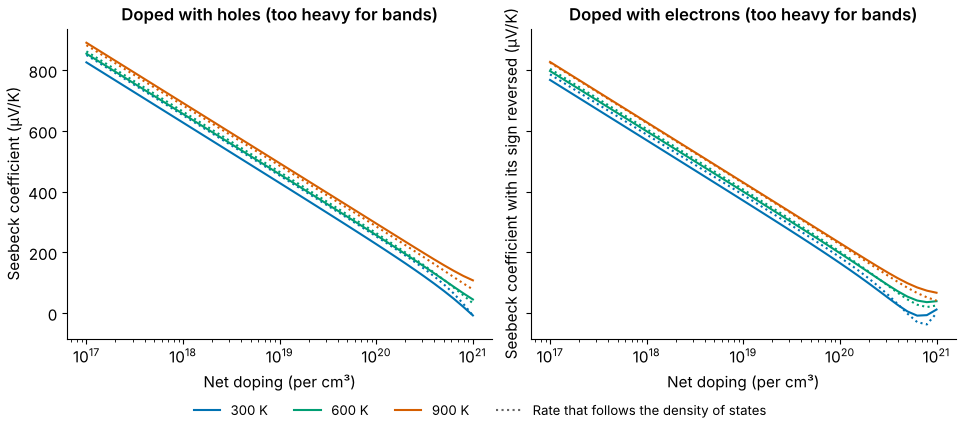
The Seebeck coefficient of K2Rb2AgHgAs6S18 (F1) from its bands alone, for grains side by side. Solid lines give every carrier the same time between collisions, and dotted ones a rate of scattering in proportion to the density of states. Where the carriers are too heavy for bands, the values are only formal.

With holes, which are too heavy for band transport, so that these are formal values, BoltzTraP2's sums give the following, with S in μV/K:

| T (K) | Net doping per cm³ | Fermi level into the band (eV) | S xx | S yy | S zz | Mean S | Mean S in the second model | σ/τ (S/(m s)) |
| --- | --- | --- | --- | --- | --- | --- | --- | --- |
| 300 | 10¹⁷ | −0.214 | +845 | +804 | +788 | +826 | +850 | 2.64×10¹⁴ |
| 300 | 3×10¹⁷ | −0.185 | +750 | +709 | +693 | +731 | +756 | 7.93×10¹⁴ |
| 300 | 10¹⁸ | −0.154 | +646 | +605 | +590 | +628 | +652 | 2.64×10¹⁵ |
| 300 | 3×10¹⁸ | −0.126 | +552 | +511 | +495 | +533 | +557 | 7.92×10¹⁵ |
| 300 | 10¹⁹ | −0.094 | +447 | +407 | +391 | +429 | +453 | 2.63×10¹⁶ |
| 300 | 3×10¹⁹ | −0.065 | +352 | +311 | +296 | +334 | +358 | 7.80×10¹⁶ |
| 300 | 10²⁰ | −0.032 | +245 | +205 | +191 | +227 | +253 | 2.50×10¹⁷ |
| 300 | 3×10²⁰ | +0.005 | +139 | +104 | +97 | +125 | +151 | 6.65×10¹⁷ |
| 300 | 10²¹ | +0.073 | −16 | +17 | +45 | −7 | −8 | 1.21×10¹⁸ |
| 600 | 10¹⁷ | −0.460 | +860 | +847 | +870 | +855 | +862 | 1.58×10¹⁴ |
| 600 | 3×10¹⁷ | −0.403 | +765 | +752 | +775 | +760 | +768 | 4.73×10¹⁴ |
| 600 | 10¹⁸ | −0.341 | +662 | +648 | +671 | +656 | +664 | 1.58×10¹⁵ |
| 600 | 3×10¹⁸ | −0.284 | +567 | +554 | +577 | +562 | +569 | 4.73×10¹⁵ |
| 600 | 10¹⁹ | −0.221 | +463 | +450 | +473 | +458 | +465 | 1.57×10¹⁶ |
| 600 | 3×10¹⁹ | −0.164 | +368 | +355 | +379 | +362 | +370 | 4.66×10¹⁶ |
| 600 | 10²⁰ | −0.099 | +262 | +250 | +277 | +257 | +264 | 1.50×10¹⁷ |
| 600 | 3×10²⁰ | −0.034 | +161 | +153 | +191 | +158 | +162 | 4.03×10¹⁷ |
| 600 | 10²¹ | +0.061 | +43 | +47 | +130 | +45 | +33 | 8.49×10¹⁷ |
| 900 | 10¹⁷ | −0.719 | +893 | +883 | +964 | +891 | +883 | 1.09×10¹⁴ |
| 900 | 3×10¹⁷ | −0.634 | +798 | +788 | +870 | +796 | +788 | 3.28×10¹⁴ |
| 900 | 10¹⁸ | −0.540 | +695 | +684 | +766 | +692 | +684 | 1.09×10¹⁵ |
| 900 | 3×10¹⁸ | −0.455 | +600 | +589 | +671 | +598 | +590 | 3.28×10¹⁵ |
| 900 | 10¹⁹ | −0.361 | +496 | +486 | +568 | +494 | +486 | 1.09×10¹⁶ |
| 900 | 3×10¹⁹ | −0.275 | +401 | +391 | +474 | +399 | +391 | 3.24×10¹⁶ |
| 900 | 10²⁰ | −0.179 | +297 | +287 | +374 | +295 | +286 | 1.05×10¹⁷ |
| 900 | 3×10²⁰ | −0.086 | +202 | +193 | +290 | +201 | +188 | 2.89×10¹⁷ |
| 900 | 10²¹ | +0.038 | +108 | +96 | +223 | +108 | +78 | 7.10×10¹⁷ |

With four different tenths of the k-points left out of the fit, the mean S at 300 K and 10¹⁹ holes per cm³ is +429.3, +428.9, +429.8 and +429.0.

With electrons, which are too heavy for band transport, so that these are formal values, BoltzTraP2's sums give the following, with S in μV/K:

| T (K) | Net doping per cm³ | Fermi level into the band (eV) | S xx | S yy | S zz | Mean S | Mean S in the second model | σ/τ (S/(m s)) |
| --- | --- | --- | --- | --- | --- | --- | --- | --- |
| 300 | 10¹⁷ | −0.187 | −771 | −744 | −695 | −768 | −787 | 9.38×10¹⁴ |
| 300 | 3×10¹⁷ | −0.158 | −676 | −650 | −600 | −674 | −692 | 2.81×10¹⁵ |
| 300 | 10¹⁸ | −0.127 | −572 | −546 | −496 | −570 | −588 | 9.38×10¹⁵ |
| 300 | 3×10¹⁸ | −0.099 | −477 | −451 | −401 | −475 | −493 | 2.81×10¹⁶ |
| 300 | 10¹⁹ | −0.067 | −373 | −348 | −297 | −371 | −389 | 9.34×10¹⁶ |
| 300 | 3×10¹⁹ | −0.037 | −277 | −253 | −199 | −274 | −293 | 2.77×10¹⁷ |
| 300 | 10²⁰ | +0.002 | −167 | −151 | −87 | −165 | −184 | 8.88×10¹⁷ |
| 300 | 3×10²⁰ | +0.058 | −56 | −74 | +13 | −56 | −67 | 2.25×10¹⁸ |
| 300 | 10²¹ | +0.201 | +12 | −123 | −78 | −12 | 0 | 2.44×10¹⁸ |
| 600 | 10¹⁷ | −0.407 | −796 | −878 | −769 | −798 | −805 | 7.17×10¹⁴ |
| 600 | 3×10¹⁷ | −0.350 | −701 | −783 | −675 | −703 | −710 | 2.15×10¹⁵ |
| 600 | 10¹⁸ | −0.287 | −598 | −680 | −571 | −599 | −606 | 7.17×10¹⁵ |
| 600 | 3×10¹⁸ | −0.230 | −503 | −585 | −476 | −504 | −512 | 2.15×10¹⁶ |
| 600 | 10¹⁹ | −0.167 | −399 | −482 | −373 | −400 | −407 | 7.13×10¹⁶ |
| 600 | 3×10¹⁹ | −0.108 | −303 | −390 | −280 | −305 | −311 | 2.11×10¹⁷ |
| 600 | 10²⁰ | −0.038 | −195 | −297 | −183 | −198 | −203 | 6.70×10¹⁷ |
| 600 | 3×10²⁰ | +0.043 | −92 | −232 | −137 | −97 | −95 | 1.68×10¹⁸ |
| 600 | 10²¹ | +0.194 | −24 | −115 | −221 | −40 | −25 | 2.79×10¹⁸ |
| 900 | 10¹⁷ | −0.641 | −821 | −943 | −906 | −827 | −825 | 5.54×10¹⁴ |
| 900 | 3×10¹⁷ | −0.556 | −727 | −848 | −812 | −733 | −731 | 1.66×10¹⁵ |
| 900 | 10¹⁸ | −0.462 | −623 | −744 | −708 | −629 | −627 | 5.53×10¹⁵ |
| 900 | 3×10¹⁸ | −0.377 | −528 | −650 | −614 | −534 | −532 | 1.66×10¹⁶ |
| 900 | 10¹⁹ | −0.283 | −424 | −546 | −512 | −430 | −428 | 5.50×10¹⁶ |
| 900 | 3×10¹⁹ | −0.196 | −329 | −453 | −421 | −336 | −333 | 1.63×10¹⁷ |
| 900 | 10²⁰ | −0.095 | −224 | −351 | −334 | −231 | −227 | 5.18×10¹⁷ |
| 900 | 3×10²⁰ | +0.012 | −128 | −260 | −284 | −137 | −128 | 1.34×10¹⁸ |
| 900 | 10²¹ | +0.181 | −50 | −139 | −242 | −67 | −42 | 2.82×10¹⁸ |

With four different tenths of the k-points left out of the fit, the mean S at 300 K and 10¹⁹ electrons per cm³ is −370.4, −370.1, −371.2 and −370.6.

### Limits

The error bar on a Seebeck coefficient from the bands alone is its largest change when a tenth of the k-points is left out of the fit. That covers the sampling alone, and not the functional or the model. Spin–orbit coupling is left out of F1-1, though heavy elements make up much of a band edge in the run that relaxed the cell, so that side's mass is uncertain. No power factor is given for holes. The holes' conductivity mass is over 3 electron masses, so they would go only about an atomic spacing between collisions, and band transport doesn't describe them. No power factor is given for electrons. The electrons' conductivity mass is over 3 electron masses, so they would go only about an atomic spacing between collisions, and band transport doesn't describe them. The holes are so heavy that they may hop, and the Seebeck coefficient of a band then doesn't apply. The electrons are so heavy that they may hop, and the Seebeck coefficient of a band then doesn't apply. The bands are taken as rigid, and as they are at 0 K. Whether the crystal can be doped so far, or survives these temperatures, isn't decided here.
